# Thermoelectric transport: Ca3Cr2Ga2O3F18, polymorph F1

The bands are VASP's, in r²SCAN, with a Hubbard U where the polymorph has one.

The nominal charges in Ca3Cr2Ga2O3F18 are Ca +2, Cr +6, Ga +3, O -2 and F -1.

## Thermoelectric transport in Ca3Cr2Ga2O3F18 (F1)

The values are those of one ordering, F1-1, which stands for 85% of the polymorph at 300 K. The other orderings are left out, and so is the scattering by disorder. The bands, and any rates of scattering, are those of the calculation of the carriers.

### From the bands alone

The Seebeck coefficient S is the mean entropy that a carrier takes with it, over its charge. It depends on how the time between collisions changes with energy, and not on its size, so with few carriers, all of one kind, the bands nearly settle it. Rigid bands are filled to each doping. Two simple models show how much it hangs on the scattering: one time for all carriers, and a rate in proportion to the density of states, as sound waves give. σ/τ is the conductivity for each second of that one time. A mean S is tr(σS)/tr σ, in which each direction counts by its conductivity, so off-diagonal terms can put it outside the three entries shown. The second model's rate can turn the sign of S, which is that model's doing and no prediction. Where heat excites about as many carriers as the doping gives, electrons and holes cancel in S, which then hangs on the gap and on the ratio of their times.

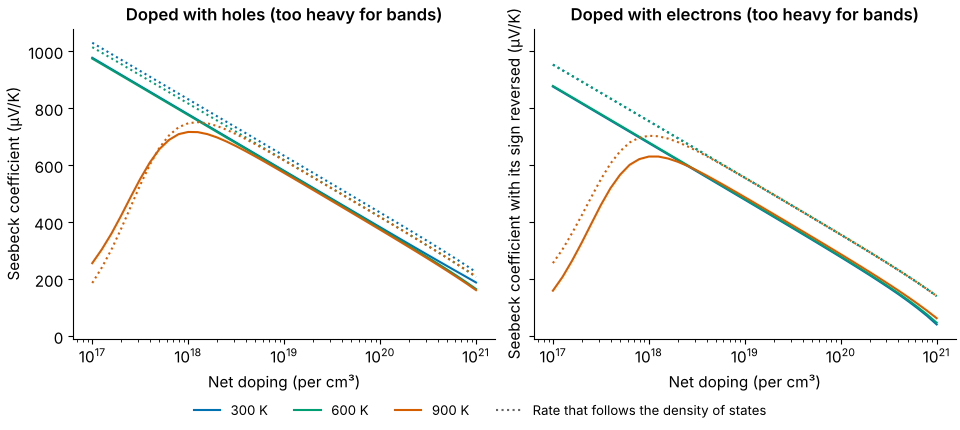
The Seebeck coefficient of Ca3Cr2Ga2O3F18 (F1) from its bands alone, for grains side by side. Solid lines give every carrier the same time between collisions, and dotted ones a rate of scattering in proportion to the density of states. Where the carriers are too heavy for bands, the values are only formal.

With holes, which are too heavy for band transport, so that these are formal values, BoltzTraP2's sums give the following, with S in μV/K:

| T (K) | Net doping per cm³ | Fermi level into the band (eV) | S xx | S yy | S zz | Mean S | Mean S in the second model | σ/τ (S/(m s)) |
| --- | --- | --- | --- | --- | --- | --- | --- | --- |
| 300 | 10¹⁷ | −0.262 | +1015 | +890 | +888 | +978 | +1031 | 3.93×10¹⁰ |
| 300 | 3×10¹⁷ | −0.233 | +920 | +795 | +794 | +883 | +936 | 1.18×10¹¹ |
| 300 | 10¹⁸ | −0.202 | +817 | +692 | +690 | +779 | +832 | 3.93×10¹¹ |
| 300 | 3×10¹⁸ | −0.174 | +722 | +597 | +595 | +685 | +737 | 1.18×10¹² |
| 300 | 10¹⁹ | −0.143 | +618 | +493 | +491 | +581 | +634 | 3.92×10¹² |
| 300 | 3×10¹⁹ | −0.114 | +524 | +398 | +396 | +486 | +539 | 1.17×10¹³ |
| 300 | 10²⁰ | −0.082 | +420 | +293 | +291 | +383 | +434 | 3.89×10¹³ |
| 300 | 3×10²⁰ | −0.052 | +325 | +193 | +191 | +290 | +338 | 1.15×10¹⁴ |
| 300 | 10²¹ | −0.014 | +219 | +73 | +69 | +189 | +225 | 3.75×10¹⁴ |
| 600 | 10¹⁷ | −0.536 | +987 | +910 | +907 | +975 | +1015 | 3.38×10¹⁰ |
| 600 | 3×10¹⁷ | −0.479 | +892 | +819 | +812 | +881 | +921 | 1.01×10¹¹ |
| 600 | 10¹⁸ | −0.417 | +789 | +715 | +708 | +777 | +817 | 3.38×10¹¹ |
| 600 | 3×10¹⁸ | −0.360 | +694 | +621 | +614 | +682 | +723 | 1.01×10¹² |
| 600 | 10¹⁹ | −0.298 | +590 | +517 | +510 | +578 | +619 | 3.38×10¹² |
| 600 | 3×10¹⁹ | −0.241 | +495 | +422 | +415 | +483 | +524 | 1.01×10¹³ |
| 600 | 10²⁰ | −0.178 | +390 | +317 | +310 | +379 | +419 | 3.36×10¹³ |
| 600 | 3×10²⁰ | −0.118 | +292 | +219 | +211 | +281 | +322 | 1.00×10¹⁴ |
| 600 | 10²¹ | −0.046 | +175 | +105 | +94 | +166 | +208 | 3.22×10¹⁴ |
| 900 | 10¹⁷ | −0.747 | +595 | −483 | +550 | +257 | +187 | 1.04×10¹¹ |
| 900 | 3×10¹⁷ | −0.710 | +716 | −186 | +676 | +539 | +515 | 1.31×10¹¹ |
| 900 | 10¹⁸ | −0.633 | +745 | +488 | +696 | +717 | +748 | 2.95×10¹¹ |
| 900 | 3×10¹⁸ | −0.550 | +674 | +674 | +620 | +671 | +713 | 8.39×10¹¹ |
| 900 | 10¹⁹ | −0.457 | +573 | +612 | +519 | +573 | +617 | 2.78×10¹² |
| 900 | 3×10¹⁹ | −0.371 | +479 | +521 | +424 | +479 | +523 | 8.31×10¹² |
| 900 | 10²⁰ | −0.277 | +374 | +420 | +319 | +374 | +418 | 2.76×10¹³ |
| 900 | 3×10²⁰ | −0.188 | +275 | +330 | +221 | +277 | +322 | 8.14×10¹³ |
| 900 | 10²¹ | −0.081 | +158 | +251 | +104 | +162 | +210 | 2.54×10¹⁴ |

With four different tenths of the k-points left out of the fit, the mean S at 300 K and 10¹⁹ holes per cm³ is +581.9, +580.7, +580.6 and +580.7.

With electrons, which are too heavy for band transport, so that these are formal values, BoltzTraP2's sums give the following, with S in μV/K:

| T (K) | Net doping per cm³ | Fermi level into the band (eV) | S xx | S yy | S zz | Mean S | Mean S in the second model | σ/τ (S/(m s)) |
| --- | --- | --- | --- | --- | --- | --- | --- | --- |
| 300 | 10¹⁷ | −0.261 | −876 | −877 | −876 | −877 | −954 | 8.29×10¹⁰ |
| 300 | 3×10¹⁷ | −0.233 | −781 | −783 | −782 | −782 | −859 | 2.49×10¹¹ |
| 300 | 10¹⁸ | −0.201 | −678 | −679 | −678 | −678 | −755 | 8.29×10¹¹ |
| 300 | 3×10¹⁸ | −0.173 | −583 | −584 | −583 | −584 | −661 | 2.49×10¹² |
| 300 | 10¹⁹ | −0.142 | −479 | −480 | −479 | −480 | −557 | 8.26×10¹² |
| 300 | 3×10¹⁹ | −0.113 | −384 | −385 | −384 | −384 | −462 | 2.46×10¹³ |
| 300 | 10²⁰ | −0.081 | −278 | −279 | −278 | −278 | −357 | 7.98×10¹³ |
| 300 | 3×10²⁰ | −0.051 | −176 | −177 | −176 | −176 | −259 | 2.20×10¹⁴ |
| 300 | 10²¹ | −0.010 | −41 | −42 | −43 | −42 | −142 | 5.12×10¹⁴ |
| 600 | 10¹⁷ | −0.524 | −879 | −879 | −929 | −879 | −954 | 4.14×10¹⁰ |
| 600 | 3×10¹⁷ | −0.468 | −785 | −784 | −837 | −784 | −860 | 1.24×10¹¹ |
| 600 | 10¹⁸ | −0.405 | −682 | −680 | −733 | −681 | −756 | 4.14×10¹¹ |
| 600 | 3×10¹⁸ | −0.348 | −587 | −586 | −638 | −586 | −661 | 1.24×10¹² |
| 600 | 10¹⁹ | −0.286 | −483 | −482 | −535 | −482 | −557 | 4.12×10¹² |
| 600 | 3×10¹⁹ | −0.229 | −388 | −386 | −440 | −387 | −462 | 1.23×10¹³ |
| 600 | 10²⁰ | −0.165 | −282 | −280 | −337 | −281 | −357 | 3.98×10¹³ |
| 600 | 3×10²⁰ | −0.104 | −181 | −179 | −244 | −179 | −259 | 1.10×10¹⁴ |
| 600 | 10²¹ | −0.024 | −51 | −46 | −160 | −48 | −141 | 2.58×10¹⁴ |
| 900 | 10¹⁷ | −0.722 | +299 | −650 | +234 | −160 | −257 | 1.04×10¹¹ |
| 900 | 3×10¹⁷ | −0.685 | −63 | −696 | −151 | −446 | −537 | 1.29×10¹¹ |
| 900 | 10¹⁸ | −0.609 | −535 | −671 | −647 | −631 | −704 | 2.91×10¹¹ |
| 900 | 3×10¹⁸ | −0.526 | −577 | −589 | −693 | −586 | −655 | 8.26×10¹¹ |
| 900 | 10¹⁹ | −0.432 | −491 | −486 | −609 | −488 | −556 | 2.73×10¹² |
| 900 | 3×10¹⁹ | −0.346 | −398 | −391 | −516 | −394 | −462 | 8.12×10¹² |
| 900 | 10²⁰ | −0.251 | −293 | −286 | −414 | −288 | −357 | 2.64×10¹³ |
| 900 | 3×10²⁰ | −0.160 | −193 | −185 | −324 | −188 | −259 | 7.31×10¹³ |
| 900 | 10²¹ | −0.042 | −73 | −57 | −238 | −64 | −141 | 1.77×10¹⁴ |

With four different tenths of the k-points left out of the fit, the mean S at 300 K and 10¹⁹ electrons per cm³ is −479.5, −479.6, −479.6 and −479.5.

### Limits

The error bar on a Seebeck coefficient from the bands alone is its largest change when a tenth of the k-points is left out of the fit. That covers the sampling alone, and not the functional or the model. U − J is 2.2 eV on Cr d, as fixed by matching HSE06's moment in this compound. The moments were started opposed, as in the lowest of the calculated orders that fit this cell, and the cell ended with 0.0 μB. That state is kept at every temperature. Any open shell's filling is the one in which the run settled, and wasn't compared with others. No power factor is given. Moments that heat has disordered would scatter the carriers and change their bands, which this calculation leaves out. The holes are so heavy that they may hop, and the Seebeck coefficient of a band then doesn't apply. The electrons are so heavy that they may hop, and the Seebeck coefficient of a band then doesn't apply. The bands are taken as rigid, and as they are at 0 K. Whether the crystal can be doped so far, or survives these temperatures, isn't decided here.
